# Absorption with the atoms in motion: BaMgZnCd2O5, polymorph F1

The nominal charges in BaMgZnCd2O5 are Ba +2, Mg +2, Zn +2, Cd +2 and O -2.

## Absorption with the atoms in motion, of BaMgZnCd2O5 in polymorph F1

Structure: F1-1 (Cmc21), 20 atoms, which stands for 78% of the polymorph's weight at 300 K; these results are for that ordering alone

Displacing a supercell's atoms lets light drive transitions that the static crystal forbids, by momentum or by symmetry, and it shifts and smears the allowed ones. So the independent-particle spectrum of the main supercell of 160 atoms, from the calculation of the gap against temperature, is compared at rest and as displaced for 300 K. Each is VASP's, in r²SCAN+rVV10 at the held density, on a 3×3×2 mesh of 9 distinct wave vectors, with Gaussians of 0.1 eV. It is used up to 5.11 eV, within which the empty bands cover every transition. The density comes from one wave vector and the mesh need not have the crystal's symmetry, so directions that should be alike can differ a little.

### At rest

The least gap on the mesh is 1.1137 eV. VASP printed these diagonal components:

```
  frequency dependent IMAGINARY DIELECTRIC FUNCTION (independent particle, no local field effects) density-density
     E(ev)      X         Y         Z
    0.500000    0.000000    0.000000    0.000000
    0.600000    0.000000    0.000000    0.000000
    0.700000    0.000000    0.000000    0.000000
    0.800000    0.000000    0.000000    0.000000
    0.900000    0.000000    0.000000    0.000000
    1.000000    0.000000    0.000000    0.000000
    1.100000    0.000000    0.000000    0.000000
    1.200000    0.000004    0.000000    0.000019
    1.300000    0.001370    0.000006    0.003678
    1.400000    0.067366    0.000220    0.100454
    1.500000    0.458667    0.001082    0.379418
    1.600000    0.467511    0.000727    0.198941
    1.700000    0.198903    0.001818    0.017237
    1.800000    0.155906    0.089619    0.092671
    1.900000    0.444066    0.636744    0.461263
    2.000000    0.477041    0.777221    0.382005
    2.100000    0.494400    0.839600    0.218023
    2.200000    0.650590    0.989882    0.228660
    2.300000    0.623627    1.095795    0.171552
    2.400000    0.772331    1.278128    0.376783
    2.500000    0.733020    0.547864    0.307727
    2.600000    0.292995    0.679353    0.179178
    2.700000    0.456643    0.694722    0.509946
    2.800000    1.229527    0.631256    1.406285
    2.900000    2.454567    1.256638    1.877159
    3.000000    2.519038    1.401866    2.831826
    3.100000    1.952539    0.946342    3.263951
    3.200000    1.718645    1.068115    2.000552
    3.300000    1.100418    1.115707    1.353438
    3.400000    0.844172    1.265523    1.903099
    3.500000    0.924994    1.901022    1.581737
    3.600000    1.103435    1.684929    1.436422
    3.700000    1.810565    1.245572    2.401570
    3.800000    2.073484    1.242736    2.124687
    3.900000    2.182773    1.216796    3.002207
    4.000000    1.923754    1.403042    3.039045
    4.100000    1.818510    1.931784    2.090861
    4.200000    1.500956    1.746066    1.843464
    4.300000    1.209489    1.710320    2.985330
    4.400000    1.432328    2.857012    3.554386
    4.500000    1.770996    3.596217    2.874576
    4.600000    1.800110    3.309827    2.555528
    4.700000    1.869391    3.179699    1.773691
    4.800000    1.654677    3.145217    1.879947
    4.900000    1.509683    2.757654    1.951309
    5.000000    1.582156    1.533353    1.676454
    5.100000    1.428222    1.772110    1.812303
```

### At 300 K, pattern 1, forward

The least gap on the mesh is 0.8892 eV. VASP printed these diagonal components:

```
  frequency dependent IMAGINARY DIELECTRIC FUNCTION (independent particle, no local field effects) density-density
     E(ev)      X         Y         Z
    0.500000    0.000000    0.000000    0.000000
    0.600000    0.000001    0.000000    0.000001
    0.700000    0.000234    0.000051    0.000202
    0.800000    0.005493    0.001250    0.005905
    0.900000    0.017682    0.006611    0.031613
    1.000000    0.011302    0.020953    0.050534
    1.100000    0.028363    0.031580    0.117702
    1.200000    0.144445    0.041003    0.176202
    1.300000    0.325385    0.090045    0.140697
    1.400000    0.379455    0.190803    0.147157
    1.500000    0.303932    0.306263    0.252653
    1.600000    0.294206    0.390347    0.333621
    1.700000    0.396371    0.595812    0.324315
    1.800000    0.512899    0.784302    0.291979
    1.900000    0.521542    0.819346    0.256458
    2.000000    0.529223    0.771916    0.280046
    2.100000    0.472857    0.686381    0.314550
    2.200000    0.396263    0.644158    0.315305
    2.300000    0.555278    0.698330    0.336057
    2.400000    0.965102    0.807464    0.480464
    2.500000    0.871551    0.845362    0.750843
    2.600000    0.788045    0.762113    0.833234
    2.700000    1.018752    0.908060    1.066558
    2.800000    1.554374    1.188446    1.537081
    2.900000    2.185349    1.249646    2.217815
    3.000000    2.038627    1.148232    2.828970
    3.100000    1.471742    1.199399    2.338798
    3.200000    1.122104    1.306512    1.831963
    3.300000    1.110669    1.411425    1.629671
    3.400000    1.232378    1.501631    1.634914
    3.500000    1.387380    1.462717    1.794299
    3.600000    1.596894    1.399668    1.962544
    3.700000    1.764894    1.372129    2.223830
    3.800000    2.032260    1.487950    2.622561
    3.900000    2.072050    1.577816    2.631424
    4.000000    1.787199    1.692356    2.347913
    4.100000    1.531627    1.785372    2.284379
    4.200000    1.506204    1.881101    2.503520
    4.300000    1.636610    2.281102    2.843197
    4.400000    1.763299    2.645835    2.766015
    4.500000    1.736300    2.643123    2.583753
    4.600000    1.737976    2.631551    2.406065
    4.700000    1.696527    2.736906    2.156781
    4.800000    1.680901    2.768839    2.057618
    4.900000    1.764471    2.599883    1.940367
    5.000000    1.808679    2.439699    1.826833
    5.100000    1.841709    2.407256    1.758374
```

### At 300 K, pattern 1, reversed

The least gap on the mesh is 1.0335 eV. VASP printed these diagonal components:

```
  frequency dependent IMAGINARY DIELECTRIC FUNCTION (independent particle, no local field effects) density-density
     E(ev)      X         Y         Z
    0.500000    0.000000    0.000000    0.000000
    0.600000    0.000000    0.000000    0.000000
    0.700000    0.000000    0.000000    0.000000
    0.800000    0.000002    0.000014    0.000001
    0.900000    0.000071    0.000561    0.000046
    1.000000    0.000474    0.003107    0.000359
    1.100000    0.000973    0.004181    0.004547
    1.200000    0.009317    0.014501    0.048061
    1.300000    0.081765    0.041570    0.186212
    1.400000    0.305474    0.051395    0.226028
    1.500000    0.307239    0.045632    0.105182
    1.600000    0.205401    0.084685    0.149314
    1.700000    0.315582    0.143283    0.309931
    1.800000    0.388531    0.221653    0.321546
    1.900000    0.410745    0.418878    0.232576
    2.000000    0.470959    0.734694    0.211854
    2.100000    0.540005    0.854579    0.254440
    2.200000    0.511100    0.862539    0.293792
    2.300000    0.661810    0.948149    0.367593
    2.400000    0.909276    0.964754    0.525916
    2.500000    0.730847    0.986388    0.672605
    2.600000    0.814504    1.049407    0.778584
    2.700000    1.074393    0.915947    1.050098
    2.800000    1.863512    0.972772    1.616298
    2.900000    2.306342    1.143573    2.301571
    3.000000    1.975164    1.217944    2.727855
    3.100000    1.592599    1.130162    2.136082
    3.200000    1.204998    1.073517    1.714345
    3.300000    1.120907    1.230149    1.799852
    3.400000    1.176652    1.439588    1.735950
    3.500000    1.336118    1.621158    1.750518
    3.600000    1.664337    1.646185    2.069483
    3.700000    1.820934    1.486457    2.417755
    3.800000    1.968126    1.551862    2.666349
    3.900000    1.907167    1.669451    2.578323
    4.000000    1.635239    1.805755    2.545610
    4.100000    1.504468    1.893099    2.557205
    4.200000    1.478686    2.187247    2.718274
    4.300000    1.574842    2.637058    2.783363
    4.400000    1.709428    2.997216    2.704137
    4.500000    1.774148    3.020712    2.501027
    4.600000    1.754157    2.902554    2.282720
    4.700000    1.690360    2.842967    2.086398
    4.800000    1.662016    2.660794    1.897586
    4.900000    1.696867    2.433519    1.817153
    5.000000    1.683475    2.401509    1.714807
    5.100000    1.702502    2.470921    1.649307
```

### The onset and the weight

VASP's data file has the same curves more finely. Averaged over the three directions, over steps of 0.02 eV, and over each pair of arrangements, they are:

```
E (eV), at rest, pattern 1
0.70 0.0000 0.0001
0.72 0.0000 0.0002
0.74 0.0000 0.0004
0.76 0.0000 0.0007
0.78 0.0000 0.0013
0.80 0.0000 0.0021
0.82 0.0000 0.0033
0.84 0.0000 0.0047
0.86 0.0000 0.0063
0.88 0.0000 0.0079
0.90 0.0000 0.0094
0.92 0.0000 0.0107
0.94 0.0000 0.0117
0.96 0.0000 0.0126
0.98 0.0000 0.0134
1.00 0.0000 0.0145
1.02 0.0000 0.0161
1.04 0.0000 0.0184
1.06 0.0000 0.0217
1.08 0.0000 0.0260
1.10 0.0000 0.0313
1.12 0.0000 0.0376
1.14 0.0000 0.0448
1.16 0.0000 0.0529
1.18 0.0000 0.0620
1.20 0.0000 0.0723
1.22 0.0000 0.0840
1.24 0.0001 0.0971
1.26 0.0003 0.1117
1.28 0.0007 0.1275
1.30 0.0018 0.1443
1.32 0.0041 0.1614
1.34 0.0088 0.1782
1.36 0.0177 0.1936
1.38 0.0329 0.2067
1.40 0.0567 0.2165
1.42 0.0905 0.2225
1.44 0.1341 0.2250
1.46 0.1845 0.2245
1.48 0.2354 0.2225
1.50 0.2787 0.2202
1.52 0.3065 0.2191
1.54 0.3133 0.2202
1.56 0.2982 0.2243
1.58 0.2653 0.2318
1.60 0.2223 0.2432
1.62 0.1777 0.2586
1.64 0.1383 0.2777
1.66 0.1078 0.2998
1.68 0.0866 0.3237
1.70 0.0730 0.3474
1.72 0.0653 0.3694
1.74 0.0629 0.3881
1.76 0.0675 0.4027
1.78 0.0829 0.4131
1.80 0.1140 0.4200
1.82 0.1650 0.4245
1.84 0.2371 0.4280
1.86 0.3262 0.4317
1.88 0.4227 0.4366
1.90 0.5127 0.4434
1.92 0.5811 0.4521
1.94 0.6173 0.4627
1.96 0.6181 0.4748
1.98 0.5897 0.4875
2.00 0.5454 0.4997
2.02 0.5015 0.5102
2.04 0.4718 0.5179
2.06 0.4650 0.5221
2.08 0.4821 0.5228
2.10 0.5179 0.5203
2.12 0.5620 0.5158
2.14 0.6022 0.5105
2.16 0.6281 0.5058
2.18 0.6343 0.5033
2.20 0.6224 0.5042
2.22 0.6006 0.5096
2.24 0.5814 0.5208
2.26 0.5764 0.5386
2.28 0.5931 0.5633
2.30 0.6313 0.5949
2.32 0.6837 0.6319
2.34 0.7387 0.6719
2.36 0.7836 0.7114
2.38 0.8082 0.7467
2.40 0.8074 0.7750
2.42 0.7810 0.7946
2.44 0.7329 0.8059
2.46 0.6697 0.8106
2.48 0.5993 0.8109
2.50 0.5301 0.8096
2.52 0.4695 0.8090
2.54 0.4232 0.8106
2.56 0.3942 0.8156
2.58 0.3822 0.8246
2.60 0.3845 0.8380
2.62 0.3979 0.8563
2.64 0.4202 0.8806
2.66 0.4520 0.9124
2.68 0.4958 0.9537
2.70 0.5549 1.0065
2.72 0.6314 1.0725
2.74 0.7251 1.1525
2.76 0.8339 1.2452
2.78 0.9559 1.3477
2.80 1.0898 1.4554
2.82 1.2352 1.5625
2.84 1.3910 1.6637
2.86 1.5529 1.7550
2.88 1.7130 1.8340
2.90 1.8615 1.8998
2.92 1.9897 1.9519
2.94 2.0925 1.9889
2.96 2.1689 2.0089
2.98 2.2206 2.0092
3.00 2.2495 1.9881
3.02 2.2562 1.9458
3.04 2.2397 1.8850
3.06 2.1993 1.8103
3.08 2.1360 1.7282
3.10 2.0535 1.6451
3.12 1.9586 1.5671
3.14 1.8599 1.4989
3.16 1.7649 1.4437
3.18 1.6772 1.4028
3.20 1.5959 1.3764
3.22 1.5161 1.3629
3.24 1.4330 1.3597
3.26 1.3461 1.3640
3.28 1.2616 1.3727
3.30 1.1917 1.3838
3.32 1.1502 1.3960
3.34 1.1472 1.4089
3.36 1.1844 1.4226
3.38 1.2532 1.4375
3.40 1.3373 1.4536
3.42 1.4171 1.4710
3.44 1.4757 1.4897
3.46 1.5030 1.5101
3.48 1.4981 1.5329
3.50 1.4685 1.5589
3.52 1.4272 1.5885
3.54 1.3889 1.6212
3.56 1.3675 1.6559
3.58 1.3730 1.6906
3.60 1.4102 1.7229
3.62 1.4773 1.7515
3.64 1.5661 1.7760
3.66 1.6629 1.7982
3.68 1.7513 1.8211
3.70 1.8173 1.8481
3.72 1.8525 1.8819
3.74 1.8577 1.9228
3.76 1.8425 1.9684
3.78 1.8227 2.0141
3.80 1.8153 2.0542
3.82 1.8341 2.0835
3.84 1.8844 2.0990
3.86 1.9610 2.1006
3.88 2.0500 2.0905
3.90 2.1324 2.0725
3.92 2.1905 2.0506
3.94 2.2144 2.0280
3.96 2.2040 2.0066
3.98 2.1686 1.9870
4.00 2.1221 1.9691
4.02 2.0772 1.9532
4.04 2.0404 1.9397
4.06 2.0107 1.9297
4.08 1.9819 1.9249
4.10 1.9463 1.9265
4.12 1.9001 1.9354
4.14 1.8443 1.9521
4.16 1.7856 1.9764
4.18 1.7336 2.0080
4.20 1.6984 2.0462
4.22 1.6883 2.0902
4.24 1.7092 2.1387
4.26 1.7640 2.1901
4.28 1.8524 2.2422
4.30 1.9697 2.2924
4.32 2.1071 2.3378
4.34 2.2524 2.3758
4.36 2.3923 2.4045
4.38 2.5150 2.4226
4.40 2.6128 2.4304
4.42 2.6830 2.4292
4.44 2.7271 2.4211
4.46 2.7494 2.4083
4.48 2.7546 2.3930
4.50 2.7466 2.3765
4.52 2.7276 2.3594
4.54 2.6984 2.3418
4.56 2.6591 2.3236
4.58 2.6106 2.3048
4.60 2.5549 2.2859
4.62 2.4951 2.2672
4.64 2.4346 2.2494
4.66 2.3761 2.2326
4.68 2.3221 2.2168
4.70 2.2749 2.2017
4.72 2.2380 2.1866
4.74 2.2148 2.1711
4.76 2.2073 2.1550
4.78 2.2133 2.1382
4.80 2.2264 2.1213
4.82 2.2363 2.1046
4.84 2.2318 2.0884
4.86 2.2045 2.0727
4.88 2.1505 2.0573
4.90 2.0717 2.0421
4.92 1.9748 2.0269
4.94 1.8692 2.0122
4.96 1.7653 1.9989
4.98 1.6725 1.9877
5.00 1.5989 1.9794
5.02 1.5506 1.9741
5.04 1.5320 1.9715
5.06 1.5459 1.9709
5.08 1.5934 1.9712
```

Each is summed from zero, a row standing for 0.01 eV on either side, and the table gives the photon energy by which the area reaches each value. Areas are used since the mesh leaves spikes in the curve itself.

| Area under ε₂ from zero (eV) | Reached at rest by (eV) | At 300 K, pattern 1 (eV) | Shift (meV) |
| --- | --- | --- | --- |
| 0.01 | 1.467 | 1.214 | −253 |
| 0.03 | 1.539 | 1.362 | −177 |
| 0.1 | 1.906 | 1.664 | −242 |
| 0.3 | 2.260 | 2.114 | −146 |
| 1 | 3.003 | 2.895 | −108 |
| 3 | 4.154 | 4.043 | −111 |

The area in each window, in eV, shows how the motion changes the absorption there.

| Window (eV) | At rest | At 300 K |
| --- | --- | --- |
| 0.5 to 1.0 | 0.0000 | 0.0018 |
| 1.0 to 1.5 | 0.0181 | 0.0583 |
| 1.5 to 2.0 | 0.1373 | 0.1808 |
| 2.0 to 2.5 | 0.3122 | 0.3055 |
| 2.5 to 3.0 | 0.5245 | 0.6611 |
| 3.0 to 3.5 | 0.8063 | 0.7608 |
| 3.5 to 4.0 | 0.8973 | 0.9480 |
| 4.0 to 4.5 | 1.0646 | 1.0868 |
| 4.5 to 5.0 | 1.1321 | 1.0825 |

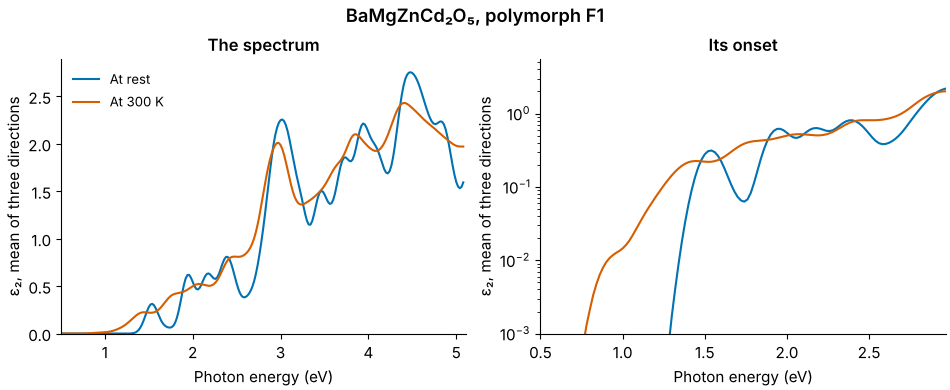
The imaginary part of the permittivity in a supercell of 160 atoms, at rest and displaced as at 300 K, on a linear and a logarithmic scale. Both curves have the same Gaussian smearing of 0.1 eV.

### Limits

The mesh's least gap at rest is 1.11 eV, against 1.06 eV at the wave vectors where the gap's shift is followed. A mesh this coarse can leave false peaks in either curve, and no finer one was tried.

The smallest areas can follow the smearing's tail and each arrangement's outermost levels, whose least gaps on the mesh are 0.89 and 1.03 eV. Those depend on the supercell's size, so these shifts aren't the gap's.

Electrons and holes don't interact, the gap is that of r²SCAN+rVV10, and spin–orbit coupling, thermal expansion and polar waves longer than the supercell are left out.

Only one pair of arrangements was calculated, so there are no error bars.

The displacements are those of PET-MAD's harmonic phonons, and DFT's restoring work on them is 1.13 times the harmonic one.

### Wall time and hardware

VASP, r²SCAN+rVV10, self-consistent density and optical spectrum of a supercell of 160 atoms: a median of 118 min of wall time each (108 to 130 over 4 runs, to the nearest minute), on 60 virtual x86-64 CPUs of shared hosts, with one rank on each or on every other one
